# Growing a film: the amorphous limit and substrates: TaVCu18As3PO24, polymorph S51

The nominal charges in TaVCu18As3PO24 are Ta +5, V +5, Cu +1, As +5, P +5 and O -2.

Five copies of S1, of 96 atoms each, were melted in the learned potential at 4000 K, which is superheated and no melting point, and held there for 8 ps. Each liquid was relaxed as it stood, and also cooled from 3000 to 800 K at 68.8 K/ps and then relaxed.

To melt it, the crystal was expanded and heated in steps. The slowest element's mean square displacement in each step, as the median of the five, and then in each held liquid over its second half:
```
1200 K  0.46 Å²
1600 K  0.81 Å²
2000 K  0.81 Å²
2500 K  1.25 Å²
3200 K  8.56 Å²
4000 K  9.69 Å²
in the liquids: 37.3 10.1 20.3 7.8 40.7 Å²
```

Energies in meV/atom at 0 K. Strongest Bragg peak (S1 has 0.78; above 0.5 not counted as a glass). Share of the nominal anions bonded to another one.
```
melt  quench   E - E(S1)  V/V(S1)  Bragg peak  paired anions
   1  at once     +173.4     1.06        0.15           0.04
   2  at once     +143.5     1.09        0.18           0.00
   3  at once     +218.3     1.14        0.19           0.04
   4  at once     +149.5     1.08        0.19           0.04
   5  at once     +127.2     1.12        0.16           0.00
   1  cooled       +48.4     1.03        0.23           0.00
   2  cooled       +56.0     1.08        0.13           0.00
   3  cooled       +68.5     1.03        0.14           0.00
   4  cooled       +88.0     1.12        0.18           0.00
   5  cooled       +61.4     1.04        0.22           0.00
at once: 5 glasses, lowest +127.2, mean +162.4, standard deviation 35.4
cooled: 5 glasses, lowest +48.4, mean +64.5, standard deviation 15.1
```

The samples are small and were cooled in picoseconds, so a real amorphous film would lie lower, and the limit is an upper bound. The standard deviation is between melts, and leaves out the error of the potential. Only lattices were compared, with nothing calculated of the interface or of reactions at it. Matches in large cells often arise by chance.

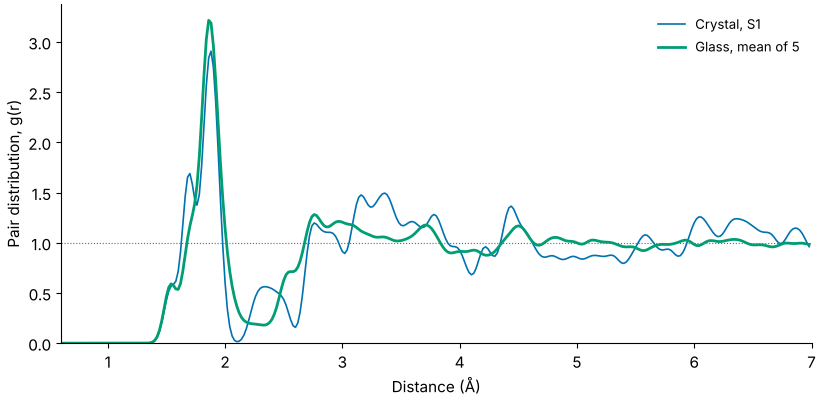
The pair distribution of all atoms in S1 and in the cooled glasses, broadened by 0.05 Å.

Each close polymorph's matches follow. Planes are indexed in the conventional cell on the first line, and a positive strain stretches the film.

```
S51: P1, a b c 8.216 8.276 9.590, angles 105.7 104.1 109.6, from DFT
substrate  face        film plane  cells, film:substrate  area (Å²)  film's strains (%)
Pt         (1 1 1)     (1 0 -1)                     1:12       80.2  +1.31 -0.61
substrates that match: 1 of 29
```

```
F2: C2/c, a b c 9.501 4.479 9.616, angles 90.0 116.3 90.0, from DFT, at this ordering's positions with shared sites taken as one
substrate  face        film plane  cells, film:substrate  area (Å²)  film's strains (%)
Cu         (1 1 1)     (2 0 -1)                      1:7       38.4  +2.11 -2.63
CdTe       (0 0 1)     (0 0 1)                       2:2       42.6  +2.99 -2.90
KCl        (0 0 1)     (2 0 -1)                      2:4       77.6  +2.10 -1.63
BaF2       (0 0 1)     (2 0 -1)                      2:4       76.0  +1.04 -2.65
Au         (1 1 1)     (1 0 -1)                     2:12       87.5  -0.31 -2.83
LiNbO3     (0 0 0 1)   (1 0 -1)                      2:4       90.6  +1.48 -1.09
substrates that match: 8 of 29, the first 6 shown
```

```
S73: C2, a b c 9.455 13.451 9.579, angles 90.0 115.8 90.0, from DFT
substrate  face        film plane  cells, film:substrate  area (Å²)  film's strains (%)
Pt         (1 1 1)     (1 1 -1)                     1:12       80.2  +2.34 -1.14
AlN        (0 0 0 1)   (1 1 1)                      1:14      116.6  +1.78 -1.11
SiC        (0 0 0 1)   (1 1 1)                      1:14      114.6  +0.88 -1.99
Al2O3      (0 0 0 1)   (1 1 1)                       1:6      117.2  +2.04 -0.86
substrates that match: 4 of 29
```

```
F1: P1, a b c 8.005 8.302 9.398, angles 90.3 95.5 108.5, from DFT, at this ordering's positions with shared sites taken as one
substrate  face        film plane  cells, film:substrate  area (Å²)  film's strains (%)
Al2O3      (0 0 0 1)   (1 0 0)                       1:4       78.1  +1.11 -0.94
Pt         (1 1 1)     (1 0 0)                      1:12       80.2  +2.43 +0.35
Ge         (0 0 1)     (0 1 -1)                      1:6       95.9  +1.88 -1.99
LiF        (0 0 1)     (1 0 -1)                     1:12       94.9  +1.79 -2.00
GaAs       (0 0 1)     (0 1 -1)                      1:6       95.7  +1.80 -2.07
KTaO3      (0 0 1)     (0 1 -1)                      1:6       95.1  +1.47 -2.39
substrates that match: 7 of 29, the first 6 shown
```

```
S9: P1, a b c 7.993 8.345 9.421, angles 91.1 93.7 108.8, from DFT
substrate  face        film plane  cells, film:substrate  area (Å²)  film's strains (%)
Al2O3      (0 0 0 1)   (1 0 0)                       1:4       78.1  +1.18 -1.74
Pt         (1 1 1)     (1 0 0)                      1:12       80.2  +2.50 -0.46
Ge         (0 0 1)     (0 1 -1)                      1:6       95.9  +2.82 -2.93
substrates that match: 3 of 29
```

```
S23: P1, a b c 7.975 8.404 9.447, angles 91.4 93.6 109.0, from DFT
substrate  face        film plane  cells, film:substrate  area (Å²)  film's strains (%)
Pt         (1 1 1)     (1 0 0)                      1:12       80.2  +2.36 -1.29
Al2O3      (0 0 0 1)   (1 0 0)                       1:4       78.1  +1.04 -2.56
Ge         (0 0 1)     (0 1 -1)                      1:6       95.9  +2.71 -2.70
GaAs       (0 0 1)     (0 1 -1)                      1:6       95.7  +2.62 -2.78
substrates that match: 4 of 29
```

```
S52: P1, a b c 6.871 9.654 10.119, angles 72.9 71.2 84.5, from DFT
substrate  face        film plane  cells, film:substrate  area (Å²)  film's strains (%)
Pt         (1 1 1)     (1 0 1)                      1:14       93.6  -0.23 -2.58
substrates that match: 1 of 29
```

```
F3: P1, a b c 6.276 9.785 11.128, angles 107.1 101.9 104.4, from DFT, at this ordering's positions with shared sites taken as one
substrate  face        film plane  cells, film:substrate  area (Å²)  film's strains (%)
Pt         (1 1 1)     (1 0 0)                      1:16      106.9  +2.99 -0.23
AlN        (0 0 0 1)   (0 0 1)                      2:14      116.6  -0.57 -1.42
SiC        (0 0 0 1)   (0 0 1)                      2:14      114.6  -1.45 -2.29
Au         (1 1 1)     (0 0 1)                      2:16      116.6  +0.86 -2.81
substrates that match: 4 of 29
```

Those substrates' conventional cells, in Å, as relaxed in r²SCAN+rVV10:
```
Pt       Fm-3m     3.929 3.929 3.929
Cu       Fm-3m     3.561 3.561 3.561
CdTe     F-43m     6.523 6.523 6.523
KCl      Fm-3m     6.230 6.230 6.230
BaF2     Fm-3m     6.166 6.166 6.166
Au       Fm-3m     4.103 4.103 4.103
LiNbO3   R3c       5.115 5.115 13.844
AlN      P6_3mc    3.101 3.101 4.969
SiC      P6_3mc    3.074 3.074 10.063
Al2O3    R-3c      4.750 4.750 12.962
Ge       Fd-3m     5.654 5.654 5.654
LiF      Fm-3m     3.977 3.977 3.977
GaAs     F-43m     5.649 5.649 5.649
KTaO3    Pm-3m     3.982 3.982 3.982
```
